# Band edges against the vacuum: KTl2Zn12Ag6Au3F36, polymorph F1-3

The nominal charges in KTl2Zn12Ag6Au3F36 are K +1, Tl +1, Zn +2, Ag +1, Au +1 and F -1.

## Set-up

The slabs are cut from polymorph F1-3, as DFT relaxed it. The slabs are those of the surface energies, with the same indices.

A crystal's levels have no zero of their own, so a slab ties them to the vacuum. A thin slab's own levels are moved by its faces and by confinement, so the crystal's edges are carried into it instead, by the potential at the cores of the atoms in its middle. The ionisation energy runs from the valence top to the vacuum, and the electron affinity from the conduction bottom. Both depend on the face, through its dipole.

## The crystal

In r²SCAN+rVV10 on a 4×3×2 mesh, VASP printed the potential at each atom's core, and the levels at the k-points of the two edges:

```
 average (electrostatic) potential at core
       1-118.8885       2-118.9675       3-118.8067       4-119.7526       5-119.4695
       6-119.5061       7-119.6569       8-118.8005       9-118.8961      10-118.9314
      11-119.4463      12-119.4422      13-118.8814      14-118.9216      15-118.8307
      16-119.6430      17-119.4910      18-119.4630      19-119.6718      20-118.8337
      21-118.9325      22-118.9088      23-119.4618      24-119.3998      25-119.0444
      26-119.0336      27-118.8217      28-119.5849      29-119.4532      30-119.5208
      31-119.7058      32-118.8393      33-118.9743      34-119.0576      35-119.4794
      36-119.4261      37 -81.6617      38 -69.4035      39 -69.4273      40 -69.3156
      41 -69.3849      42 -69.4023      43 -69.4259      44 -69.3208      45 -69.3479
      46 -69.3917      47 -69.4177      48 -69.3232      49 -69.3281      50 -94.4950
      51 -95.1235      52 -94.2295      53 -94.5058      54 -94.2958      55 -94.3753
      56 -95.2442      57 -95.2465      58 -95.2358      59 -54.9665      60 -54.9581

 k-point     3 :       0.5000    0.0000    0.0000
  band No.  band energies     occupation 
    301       2.0384      2.00000
    302       2.0769      2.00000
    303       3.0648      2.00000
    304       5.1651      0.00000
    305       5.2977      0.00000
    306       5.7559      0.00000

 k-point     1 :       0.0000    0.0000    0.0000
  band No.  band energies     occupation 
    301       2.0346      2.00000
    302       2.1230      2.00000
    303       2.1308      2.00000
    304       4.3537      0.00000
    305       5.1371      0.00000
    306       5.8079      0.00000
```

The highest filled level is 3.065 eV and the lowest empty one 4.354, on the crystal's own zero. The band structure of this state, which has more k-points and is given with its DFT results, found its top 0.000 eV above the mesh's, so at 3.065 eV, and a gap of 1.289.

## The (001) face

The slab has 60 atoms in 1 repeat of the crystal, and as cut is 11.8 Å thick. No thicker one was run in DFT.

This is VASP's electrostatic energy of an electron, averaged over planes, on the slab's own zero. Each pair is a height above the slab's middle in Å and the energy in eV.

```
−13.20 3.997; −12.70 3.997; −12.20 3.997; −11.70 3.997; −11.20 3.996; −10.70 3.996; −10.20 3.995; −9.70 3.995; −9.20 3.994; −8.70 3.993; −8.20 3.990; −7.70 3.982; −7.20 3.944; −6.70 3.713; −6.20 1.938; −5.70 −3.128; −5.20 −7.225; −4.70 −12.247; −4.20 −6.556; −3.70 −2.978; −3.20 −0.927; −2.70 −1.689; −2.20 −4.766; −1.70 −13.326; −1.20 −9.339; −0.70 −1.101; −0.20 −1.922; 0.30 −2.609; 0.80 −3.952; 1.30 −9.111; 1.80 −8.836; 2.30 −4.360; 2.80 −1.968; 3.30 −1.953; 3.80 −1.411; 4.30 −9.218; 4.80 −13.250; 5.30 −4.183; 5.80 −1.419; 6.30 2.326; 6.80 4.347; 7.30 4.576; 7.80 4.607; 8.30 4.612; 8.80 4.613; 9.30 4.615; 9.80 4.616; 10.30 4.617; 10.80 4.619; 11.30 4.620; 11.80 4.621; 12.30 4.622; 12.80 4.622; 13.30 4.622
```

The vacuum level, read 1.5 Å from the cell's edge, is 3.997 eV below the slab and 4.622 above it. It changes by 0.001 eV over the next 0.7 Å inward.

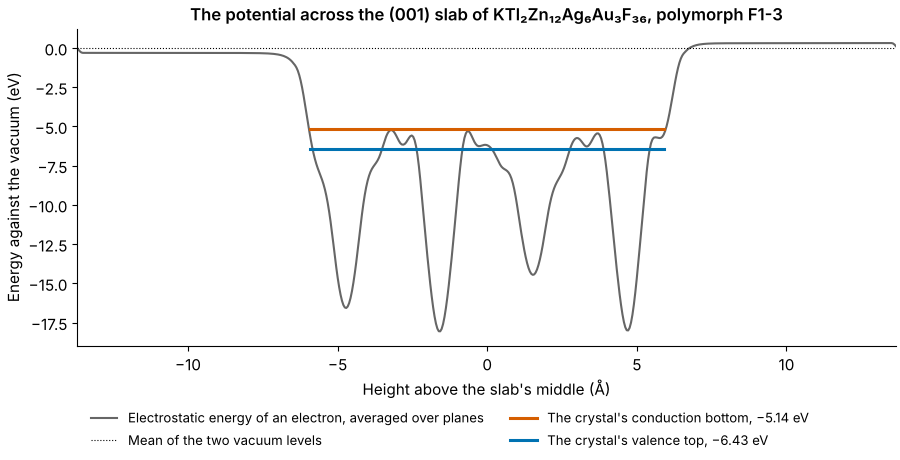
The potential across the (001) slab in r²SCAN+rVV10, with the crystal's band edges placed on it. The step at the cell's edge is the dipole correction.

VASP printed the potential at each atom's core, and the levels at the k-points of the slab's highest filled one and its lowest empty one:

```
 average (electrostatic) potential at core
       1-123.7856       2-123.6411       3-123.6475       4-124.6830       5-124.6716
       6-124.8457       7-124.3854       8-124.0174       9-124.0148      10-124.6221
      11-124.6448      12-124.6524      13-124.5448      14-124.6717      15-124.6592
      16-124.1280      17-124.0585      18-124.0904      19-124.0111      20-124.0160
      21-124.0238      22-124.3105      23-124.2866      24-124.2948      25-123.6944
      26-123.7171      27-123.7559      28-124.7445      29-124.7305      30-124.7644
      31-124.7928      32-124.7213      33-124.7825      34-123.0367      35-122.9962
      36-123.0480      37 -87.0965      38 -74.4871      39 -74.4973      40 -74.3945
      41 -74.6084      42 -74.6349      43 -74.6070      44 -75.0177      45 -75.0188
      46 -75.0528      47 -74.0064      48 -73.9892      49 -73.9579      50 -99.6943
      51 -99.6843      52 -99.4204      53 -99.5927      54 -99.4968      55-100.3058
      56-100.2848      57-100.3179      58-100.2949      59 -60.1984      60 -60.1949

 k-point     3 :       0.5000    0.0000    0.0000
  band No.  band energies     occupation 
    301      -3.1842      2.00000
    302      -3.1374      2.00000
    303      -1.8039      2.00000
    304       0.0811      0.00000
    305       0.2964      0.00000
    306       0.5498      0.00000

 k-point     1 :       0.0000    0.0000    0.0000
  band No.  band energies     occupation 
    301      -3.0569      2.00000
    302      -2.9898      2.00000
    303      -2.8507      2.00000
    304      -0.6448      0.00000
    305      -0.3018      0.00000
    306       0.5418      0.00000
```

The potential at each atom's core, in eV, is compared with that at the same site of the crystal. The atoms marked as inner give the shift between the two zeros, and the others show how far the face's influence reaches.

| Atom | Height (Å) | In the slab | In the crystal | Shift | Inner |
| --- | --- | --- | --- | --- | --- |
| F 1 | −5.77 | −123.786 | −119.706 | −4.080 |  |
| F 2 | −5.75 | −123.641 | −119.657 | −3.984 |  |
| F 3 | −5.73 | −123.647 | −119.672 | −3.976 |  |
| K 37 | −4.83 | −87.097 | −81.662 | −5.435 |  |
| Au 56 | −4.74 | −100.285 | −95.244 | −5.041 |  |
| Au 57 | −4.73 | −100.318 | −95.236 | −5.082 |  |
| Au 58 | −4.73 | −100.295 | −95.246 | −5.048 |  |
| Ag 50 | −4.63 | −99.694 | −94.506 | −5.189 |  |
| Ag 51 | −4.61 | −99.684 | −94.495 | −5.189 |  |
| F 4 | −3.63 | −124.683 | −119.643 | −5.040 |  |
| F 5 | −3.61 | −124.672 | −119.585 | −5.087 |  |
| F 6 | −3.60 | −124.846 | −119.753 | −5.093 |  |
| F 8 | −2.88 | −124.017 | −118.888 | −5.129 |  |
| F 7 | −2.87 | −124.385 | −119.044 | −5.341 |  |
| F 9 | −2.87 | −124.015 | −118.881 | −5.133 |  |
| F 10 | −1.85 | −124.622 | −119.453 | −5.169 | yes |
| F 11 | −1.79 | −124.645 | −119.491 | −5.154 | yes |
| F 12 | −1.78 | −124.652 | −119.469 | −5.183 | yes |
| Zn 38 | −1.62 | −74.487 | −69.316 | −5.171 | yes |
| Zn 39 | −1.61 | −74.497 | −69.323 | −5.174 | yes |
| Zn 40 | −1.58 | −74.394 | −69.321 | −5.074 | yes |
| Zn 41 | −1.58 | −74.608 | −69.402 | −5.206 | yes |
| Zn 42 | −1.57 | −74.635 | −69.403 | −5.231 | yes |
| Zn 43 | −1.55 | −74.607 | −69.392 | −5.215 | yes |
| F 13 | −1.44 | −124.545 | −119.400 | −5.145 | yes |
| F 14 | −1.35 | −124.672 | −119.442 | −5.230 | yes |
| F 15 | −1.35 | −124.659 | −119.426 | −5.233 | yes |
| F 16 | −0.28 | −124.128 | −118.974 | −5.154 | yes |
| F 17 | −0.26 | −124.058 | −118.896 | −5.162 | yes |
| F 18 | −0.25 | −124.090 | −118.933 | −5.158 | yes |
| F 19 | 0.37 | −124.011 | −118.800 | −5.211 | yes |
| F 20 | 0.37 | −124.016 | −118.834 | −5.182 | yes |
| F 21 | 0.42 | −124.024 | −118.839 | −5.184 | yes |
| Ag 52 | 1.45 | −99.420 | −94.230 | −5.191 | yes |
| Tl 59 | 1.48 | −60.198 | −54.967 | −5.232 | yes |
| Tl 60 | 1.48 | −60.195 | −54.958 | −5.237 | yes |
| Ag 53 | 1.51 | −99.593 | −94.375 | −5.217 | yes |
| Ag 54 | 1.53 | −99.497 | −94.296 | −5.201 | yes |
| Ag 55 | 1.68 | −100.306 | −95.124 | −5.182 | yes |
| F 22 | 2.55 | −124.311 | −118.831 | −5.480 |  |
| F 23 | 2.59 | −124.287 | −118.822 | −5.465 |  |
| F 24 | 2.61 | −124.295 | −118.807 | −5.488 |  |
| F 27 | 3.28 | −123.756 | −119.034 | −4.722 |  |
| F 26 | 3.30 | −123.717 | −118.968 | −4.750 |  |
| F 25 | 3.32 | −123.694 | −118.922 | −4.773 |  |
| Zn 44 | 4.48 | −75.018 | −69.426 | −5.592 |  |
| F 28 | 4.50 | −124.745 | −119.446 | −5.298 |  |
| F 30 | 4.52 | −124.764 | −119.479 | −5.285 |  |
| Zn 45 | 4.52 | −75.019 | −69.418 | −5.601 |  |
| Zn 46 | 4.53 | −75.053 | −69.427 | −5.626 |  |
| F 29 | 4.57 | −124.731 | −119.462 | −5.269 |  |
| Zn 47 | 4.74 | −74.006 | −69.348 | −4.659 |  |
| Zn 48 | 4.74 | −73.989 | −69.385 | −4.604 |  |
| Zn 49 | 4.75 | −73.958 | −69.328 | −4.630 |  |
| F 31 | 4.91 | −124.793 | −119.506 | −5.287 |  |
| F 33 | 4.92 | −124.782 | −119.521 | −5.262 |  |
| F 32 | 4.94 | −124.721 | −119.463 | −5.258 |  |
| F 36 | 5.89 | −123.048 | −119.058 | −3.990 |  |
| F 35 | 5.90 | −122.996 | −118.909 | −4.087 |  |
| F 34 | 5.91 | −123.037 | −118.931 | −4.105 |  |

The 24 inner atoms' mean shift is −5.187 eV, with a scatter of 0.035 about a slope that, if it went on, would drop 0.05 eV from the middle to a side.

So the crystal's valence top lies at 3.065 + (−5.187) = −2.122 eV on the slab's zero. The ionisation energy is 4.309 − (−2.122) = 6.431 eV, as the mean of 6.12 below and 6.74 above. The electron affinity is that less the gap, 6.431 − 1.289 = 5.143 eV.

To test the mesh, the slab's starting geometry is run on 4×3×1 and on 5×4×1. The cores' potentials and the planar averages, on each in turn:

```
 average (electrostatic) potential at core
       1-123.6827       2-123.5065       3-123.5191       4-124.5766       5-124.5834
       6-124.7316       7-124.3280       8-123.9621       9-123.9505      10-124.5816
      11-124.6123      12-124.6190      13-124.5226      14-124.6501      15-124.6337
      16-124.1037      17-124.0365      18-124.0661      19-123.9743      20-123.9835
      21-123.9894      22-124.2878      23-124.2649      24-124.2604      25-123.7311
      26-123.7419      27-123.7802      28-124.8690      29-124.8720      30-124.8911
      31-124.9449      32-124.8969      33-124.9416      34-123.2025      35-123.1523
      36-123.2038      37 -86.9738      38 -74.4634      39 -74.4711      40 -74.3766
      41 -74.5885      42 -74.6122      43 -74.5870      44 -75.1487      45 -75.1562
      46 -75.1829      47 -74.1472      48 -74.1250      49 -74.0992      50 -99.5832
      51 -99.5719      52 -99.3900      53 -99.5598      54 -99.4679      55-100.2810
      56-100.1892      57-100.2345      58-100.2012      59 -60.1670      60 -60.1662

−12.20 4.099; −10.70 4.105; −9.20 4.112; −7.70 4.110; −6.20 1.873; −4.70 −12.087; −3.20 −0.778; −1.70 −13.294; −0.20 −1.893; 1.30 −9.081; 2.80 −1.942; 4.30 −9.670; 5.80 −1.585; 7.30 4.422; 8.80 4.487; 10.30 4.499; 11.80 4.501

 average (electrostatic) potential at core
       1-123.6677       2-123.4910       3-123.5035       4-124.5575       5-124.5643
       6-124.7130       7-124.3086       8-123.9418       9-123.9300      10-124.5625
      11-124.5935      12-124.6009      13-124.5035      14-124.6333      15-124.6169
      16-124.0873      17-124.0199      18-124.0494      19-123.9580      20-123.9669
      21-123.9731      22-124.2732      23-124.2502      24-124.2457      25-123.7185
      26-123.7291      27-123.7672      28-124.8595      29-124.8627      30-124.8818
      31-124.9365      32-124.8884      33-124.9331      34-123.1975      35-123.1475
      36-123.1987      37 -86.9616      38 -74.4455      39 -74.4530      40 -74.3586
      41 -74.5703      42 -74.5945      43 -74.5688      44 -75.1354      45 -75.1431
      46 -75.1699      47 -74.1368      48 -74.1147      49 -74.0887      50 -99.5692
      51 -99.5579      52 -99.3729      53 -99.5431      54 -99.4508      55-100.2640
      56-100.1751      57-100.2202      58-100.1870      59 -60.1490      60 -60.1482

−12.20 4.128; −10.70 4.128; −9.20 4.127; −7.70 4.119; −6.20 1.885; −4.70 −12.073; −3.20 −0.763; −1.70 −13.277; −0.20 −1.876; 1.30 −9.064; 2.80 −1.926; 4.30 −9.660; 5.80 −1.581; 7.30 4.401; 8.80 4.442; 10.30 4.446; 11.80 4.448
```

The vacuum level less the inner cores' mean is 4.300 − (−102.413) = 106.713 eV on the first, and 4.288 − (−102.395) = 106.683 on the second.

At each point of the relaxation the driver returned the mean vacuum level and the held cores' mean potential, in eV.

| Point | Vacuum | Cores | Difference |
| --- | --- | --- | --- |
| 1 | 4.300 | −102.413 | 106.713 |
| 2 | 4.309 | −102.440 | 106.749 |

For both energies the error in eV is 0.035 for the inner cores' scatter, 0.051 for the field inside, 0.036 for the last step of the relaxation and 0.030 for the mesh, which combine as √(0.035² + 0.051² + 0.036² + 0.030²) = 0.078. The slab's highest filled level lies 0.32 eV above the crystal's valence top. Within the atoms' spheres it is 81% Au d, 15% F p and 4% Au s, with 99% on the 45% of the atoms that lie within 2.5 Å of the outermost. The slab's lowest empty level lies 0.19 eV above the crystal's conduction bottom. Within the atoms' spheres it is 30% Au d, 19% F p and 13% Ag s, with 71% on the 45% of the atoms that lie within 2.5 Å of the outermost.

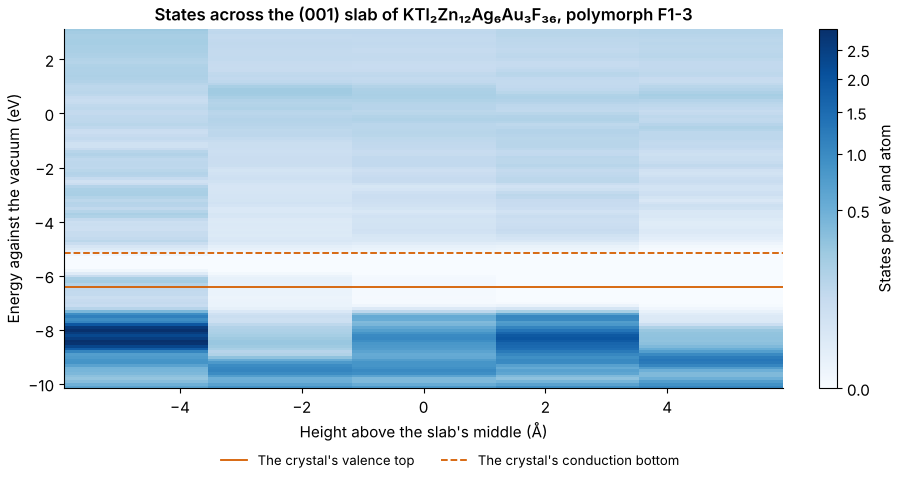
The density of states in slices across the (001) slab in r²SCAN+rVV10, counting only what lies within the atoms' spheres, with each atom shared between its two nearest slices. It comes from a 4×3×1 mesh with each level broadened by a Gaussian of 0.1 eV, so edges are blurred and a wide band can show false dips. The colour scale is stretched at its low end, so that faint states show.

These are the states per eV and atom near the edges, by slices of height in Å. Energies are in eV from the crystal's valence top.

| Energy | −5.9 to −3.5 | −3.5 to −1.2 | −1.2 to 1.2 | 1.2 to 3.5 | 3.5 to 5.9 |
| --- | --- | --- | --- | --- | --- |
| −2.48 | 0.722 | 0.167 | 0.560 | 1.054 | 1.002 |
| −2.28 | 1.804 | 0.197 | 0.747 | 1.465 | 0.514 |
| −2.08 | 2.810 | 0.271 | 0.826 | 1.640 | 0.329 |
| −1.88 | 2.542 | 0.246 | 1.038 | 1.979 | 0.314 |
| −1.68 | 2.565 | 0.189 | 0.859 | 1.630 | 0.305 |
| −1.48 | 2.629 | 0.160 | 0.579 | 1.093 | 0.175 |
| −1.28 | 1.095 | 0.068 | 0.390 | 0.738 | 0.024 |
| −1.08 | 1.164 | 0.071 | 0.565 | 1.050 | 0.021 |
| −0.88 | 0.424 | 0.024 | 0.118 | 0.212 | 0.004 |
| −0.68 | 0.082 | 0.003 | 0.002 | 0.003 | 0.000 |
| −0.48 | 0.090 | 0.003 | 0.000 | 0.000 | 0.000 |
| −0.28 | 0.100 | 0.003 | 0.000 | 0.000 | 0.000 |
| −0.08 | 0.109 | 0.003 | 0.000 | 0.000 | 0.000 |
| 0.12 | 0.158 | 0.004 | 0.000 | 0.000 | 0.000 |
| 0.32 | 0.193 | 0.005 | 0.000 | 0.000 | 0.000 |
| 0.52 | 0.016 | 0.000 | 0.000 | 0.000 | 0.000 |
| 0.72 | 0.000 | 0.000 | 0.000 | 0.000 | 0.000 |
| 0.92 | 0.000 | 0.000 | 0.000 | 0.000 | 0.000 |
| 1.12 | 0.000 | 0.000 | 0.000 | 0.000 | 0.000 |
| 1.32 | 0.006 | 0.001 | 0.001 | 0.001 | 0.000 |
| 1.52 | 0.035 | 0.008 | 0.005 | 0.004 | 0.000 |
| 1.72 | 0.124 | 0.029 | 0.026 | 0.029 | 0.006 |
| 1.92 | 0.087 | 0.020 | 0.032 | 0.050 | 0.013 |
| 2.12 | 0.064 | 0.020 | 0.052 | 0.088 | 0.023 |
| 2.32 | 0.072 | 0.022 | 0.044 | 0.070 | 0.014 |
| 2.52 | 0.096 | 0.021 | 0.041 | 0.065 | 0.019 |
| 2.72 | 0.194 | 0.032 | 0.039 | 0.061 | 0.025 |
| 2.92 | 0.109 | 0.025 | 0.040 | 0.068 | 0.050 |
| 3.12 | 0.146 | 0.047 | 0.058 | 0.082 | 0.043 |
| 3.32 | 0.158 | 0.039 | 0.070 | 0.113 | 0.040 |
| 3.52 | 0.194 | 0.037 | 0.058 | 0.099 | 0.058 |
| 3.72 | 0.151 | 0.034 | 0.033 | 0.047 | 0.044 |

## The hybrid's correction

A semilocal functional usually puts a crystal's filled levels too high and its gap too narrow. The effect of the hybrid HSE06 is found on a thin slab of 60 atoms cut on (001) and relaxed in PET-MAD, and on the crystal. Each is run in both functionals at one geometry, cutoff (500 eV) and mesh, so that those errors cancel. The slab gives the move of the valence top against the vacuum, and the crystal the change of the gap.

The thin slab in r²SCAN+rVV10, with its cycles, its levels at the two edges and its planar average:

```
       N       E                     dE             d eps       ncg     rms          rms(c)
DAV:   1    -0.698328512602E+03   -0.69833E+03   -0.12737E+01  2340   0.294E+01    0.728E+00
DAV:   2    -0.698258538395E+03    0.69974E-01   -0.17165E+00  2610   0.106E+01    0.650E+00
DAV:   3    -0.698127403144E+03    0.13114E+00   -0.63446E-01  2295   0.968E+00    0.323E+00
DAV:   4    -0.698135048873E+03   -0.76457E-02   -0.11906E-01  2640   0.218E+00    0.151E+00
DAV:   5    -0.698116606243E+03    0.18443E-01   -0.93247E-02  2385   0.425E+00    0.249E-01
DAV:   6    -0.698117153813E+03   -0.54757E-03   -0.22225E-02  2520   0.118E+00    0.147E-01
DAV:   7    -0.698116794773E+03    0.35904E-03   -0.23308E-03  2280   0.448E-01    0.128E-01
DAV:   8    -0.698116387070E+03    0.40770E-03   -0.80665E-04  2580   0.549E-01    0.724E-02
DAV:   9    -0.698116226452E+03    0.16062E-03   -0.59414E-04  2550   0.520E-01    0.476E-02
DAV:  10    -0.698116150606E+03    0.75845E-04   -0.38901E-04  2325   0.751E-01    0.324E-02
DAV:  11    -0.698116338272E+03   -0.18767E-03   -0.15875E-03  2550   0.438E-01    0.308E-02
DAV:  12    -0.698116645139E+03   -0.30687E-03   -0.11222E-03  2175   0.158E-01    0.314E-02
DAV:  13    -0.698116694476E+03   -0.49337E-04   -0.37183E-05  1290   0.504E-02    0.225E-02
DAV:  14    -0.698117270760E+03   -0.57628E-03   -0.43138E-05  1215   0.166E-01    0.256E-02
DAV:  15    -0.698117351847E+03   -0.81087E-04   -0.26579E-04  1965   0.705E-02    0.163E-02
DAV:  16    -0.698117374317E+03   -0.22470E-04   -0.42289E-05  1215   0.347E-02    0.130E-02
DAV:  17    -0.698117388523E+03   -0.14206E-04   -0.10766E-05  1050   0.262E-02
   1 F= -.69811739E+03 E0= -.69811739E+03  d E =-.224360E-72

 k-point     2 :       0.5000    0.0000    0.0000
  band No.  band energies     occupation 
    301      -3.1102      2.00000
    302      -3.0914      2.00000
    303      -1.6990      2.00000
    304       0.1802      0.00000
    305       0.3389      0.00000
    306       0.6433      0.00000

 k-point     1 :       0.0000    0.0000    0.0000
  band No.  band energies     occupation 
    301      -2.9643      2.00000
    302      -2.9012      2.00000
    303      -2.7644      2.00000
    304      -0.5590      0.00000
    305      -0.2850      0.00000
    306       0.4776      0.00000

−13.20 4.112; −12.70 4.112; −12.20 4.112; −11.70 4.113; −11.20 4.114; −10.70 4.115; −10.20 4.117; −9.70 4.118; −9.20 4.119; −8.70 4.119; −8.20 4.119; −7.70 4.113; −7.20 4.074; −6.70 3.825; −6.20 1.875; −5.70 −3.144; −5.20 −7.352; −4.70 −12.090; −4.20 −6.168; −3.70 −2.814; −3.20 −0.774; −2.70 −1.538; −2.20 −4.703; −1.70 −13.284; −1.20 −9.301; −0.70 −1.064; −0.20 −1.885; 0.30 −2.571; 0.80 −3.913; 1.30 −9.076; 1.80 −8.816; 2.30 −4.435; 2.80 −1.934; 3.30 −1.958; 3.80 −1.449; 4.30 −9.661; 4.80 −13.095; 5.30 −4.201; 5.80 −1.580; 6.30 2.102; 6.80 4.173; 7.30 4.414; 7.80 4.452; 8.30 4.462; 8.80 4.467; 9.30 4.471; 9.80 4.475; 10.30 4.477; 10.80 4.479; 11.30 4.480; 11.80 4.481; 12.30 4.481; 12.80 4.481; 13.30 4.481
```

The crystal in r²SCAN+rVV10:

```
       N       E                     dE             d eps       ncg     rms          rms(c)
DAV:   1    -0.702874863444E+03   -0.70287E+03   -0.13113E+01  4455   0.246E+01    0.694E+00
DAV:   2    -0.702621576892E+03    0.25329E+00   -0.14382E+00  4110   0.204E+01    0.409E+00
DAV:   3    -0.702629725839E+03   -0.81489E-02   -0.28474E-01  5430   0.361E+00    0.221E+00
DAV:   4    -0.702627272726E+03    0.24531E-02   -0.24709E-02  4185   0.109E+00    0.490E-01
DAV:   5    -0.702626664802E+03    0.60792E-03   -0.78523E-03  4770   0.782E-01    0.232E-01
DAV:   6    -0.702626648703E+03    0.16099E-04   -0.99481E-04  5070   0.258E-01    0.111E-01
DAV:   7    -0.702626767670E+03   -0.11897E-03   -0.26119E-04  3690   0.169E-01    0.783E-02
DAV:   8    -0.702626785018E+03   -0.17348E-04   -0.58932E-05  2730   0.166E-01
   1 F= -.70262679E+03 E0= -.70262679E+03  d E =-.173666E-63

 k-point     2 :       0.5000    0.0000    0.0000
  band No.  band energies     occupation 
    301       2.0386      2.00000
    302       2.0762      2.00000
    303       3.0651      2.00000
    304       5.1654      0.00000
    305       5.2979      0.00000
    306       5.7559      0.00000

 k-point     1 :       0.0000    0.0000    0.0000
  band No.  band energies     occupation 
    301       2.0346      2.00000
    302       2.1229      2.00000
    303       2.1303      2.00000
    304       4.3537      0.00000
    305       5.1371      0.00000
    306       5.8076      0.00000
```

The thin slab in HSE06, with its cycles, its levels at the two edges and its planar average:

```
       N       E                     dE             d eps       ncg     rms          rms(c)
DAV:   1    -0.254235626472E+03   -0.25424E+03   -0.16899E+01  2565   0.632E+01    0.605E+00
DAV:   2    -0.254358871466E+03   -0.12324E+00   -0.28233E+00  2640   0.116E+01    0.419E+00
DAV:   3    -0.254109392926E+03    0.24948E+00   -0.21829E+00  2265   0.162E+01    0.195E+00
DAV:   4    -0.254098269554E+03    0.11123E-01   -0.24627E-01  2175   0.735E+00    0.122E+00
DAV:   5    -0.254123898160E+03   -0.25629E-01   -0.26995E-01  2475   0.504E+00    0.168E+00
DAV:   6    -0.254080405097E+03    0.43493E-01   -0.14115E-01  2265   0.449E+00    0.362E-01
DAV:   7    -0.254084806443E+03   -0.44013E-02   -0.38372E-02  2655   0.807E-01    0.281E-01
DAV:   8    -0.254086466596E+03   -0.16602E-02   -0.50424E-03  2640   0.288E-01    0.365E-01
DAV:   9    -0.254084361385E+03    0.21052E-02   -0.34208E-03  2445   0.379E-01    0.159E-01
DAV:  10    -0.254085135344E+03   -0.77396E-03   -0.90990E-03  2505   0.441E-01    0.177E-01
DAV:  11    -0.254084899824E+03    0.23552E-03   -0.77825E-04  2355   0.279E-01    0.124E-01
DAV:  12    -0.254084867906E+03    0.31918E-04   -0.18021E-04  2385   0.561E-02    0.986E-02
DAV:  13    -0.254084851336E+03    0.16569E-04   -0.12905E-04  2295   0.604E-02    0.620E-02
DAV:  14    -0.254084902503E+03   -0.51167E-04   -0.14367E-04  2295   0.696E-02    0.213E-02
DAV:  15    -0.254084974058E+03   -0.71555E-04   -0.53578E-05  1950   0.437E-02    0.806E-03
DAV:  16    -0.254085078163E+03   -0.10410E-03   -0.26737E-05  1455   0.339E-02    0.121E-02
DAV:  17    -0.254085125097E+03   -0.46934E-04   -0.32546E-05  1620   0.255E-02    0.176E-02
DAV:  18    -0.254085157023E+03   -0.31926E-04   -0.53809E-06   990   0.188E-02    0.205E-02
DAV:  19    -0.254085169790E+03   -0.12767E-04   -0.45652E-06  1110   0.132E-02    0.184E-02
DAV:  20    -0.254085186336E+03   -0.16546E-04   -0.57511E-06   975   0.264E-02    0.116E-02
DAV:  21    -0.254085196686E+03   -0.10349E-04   -0.10850E-05  1200   0.204E-02    0.479E-03
DAV:  22    -0.254085200550E+03   -0.38641E-05   -0.92156E-06  1200   0.126E-02
   1 F= -.25408520E+03 E0= -.25408520E+03  d E =-.128279E-72

 k-point     2 :       0.5000    0.0000    0.0000
  band No.  band energies     occupation 
    301      -4.0492      2.00000
    302      -3.8273      2.00000
    303      -2.1566      2.00000
    304       0.6881      0.00000
    305       0.7990      0.00000
    306       1.1829      0.00000

 k-point     1 :       0.0000    0.0000    0.0000
  band No.  band energies     occupation 
    301      -3.8579      2.00000
    302      -3.4410      2.00000
    303      -3.2894      2.00000
    304      -0.0941      0.00000
    305       0.1355      0.00000
    306       0.9003      0.00000

−13.20 4.104; −12.70 4.104; −12.20 4.104; −11.70 4.104; −11.20 4.104; −10.70 4.104; −10.20 4.103; −9.70 4.103; −9.20 4.103; −8.70 4.103; −8.20 4.101; −7.70 4.095; −7.20 4.057; −6.70 3.808; −6.20 1.853; −5.70 −3.142; −5.20 −7.317; −4.70 −12.017; −4.20 −6.146; −3.70 −2.813; −3.20 −0.785; −2.70 −1.541; −2.20 −4.692; −1.70 −13.225; −1.20 −9.260; −0.70 −1.083; −0.20 −1.897; 0.30 −2.587; 0.80 −3.934; 1.30 −9.069; 1.80 −8.800; 2.30 −4.447; 2.80 −1.953; 3.30 −1.980; 3.80 −1.491; 4.30 −9.627; 4.80 −13.046; 5.30 −4.187; 5.80 −1.565; 6.30 2.115; 6.80 4.184; 7.30 4.424; 7.80 4.459; 8.30 4.465; 8.80 4.467; 9.30 4.468; 9.80 4.469; 10.30 4.470; 10.80 4.470; 11.30 4.470; 11.80 4.471; 12.30 4.471; 12.80 4.471; 13.30 4.471
```

The crystal in HSE06:

```
       N       E                     dE             d eps       ncg     rms          rms(c)
DAV:   1    -0.256280661849E+03   -0.25628E+03   -0.15483E+01  4980   0.633E+01    0.604E+00
DAV:   2    -0.256405098061E+03   -0.12444E+00   -0.27153E+00  5145   0.114E+01    0.417E+00
DAV:   3    -0.256171073747E+03    0.23402E+00   -0.20627E+00  4545   0.161E+01    0.192E+00
DAV:   4    -0.256160731886E+03    0.10342E-01   -0.26096E-01  4320   0.769E+00    0.120E+00
DAV:   5    -0.256185175756E+03   -0.24444E-01   -0.21032E-01  4890   0.398E+00    0.164E+00
DAV:   6    -0.256144998481E+03    0.40177E-01   -0.13756E-01  4410   0.453E+00    0.333E-01
DAV:   7    -0.256148962545E+03   -0.39641E-02   -0.30966E-02  5295   0.790E-01    0.248E-01
DAV:   8    -0.256150732398E+03   -0.17699E-02   -0.60904E-03  5325   0.366E-01    0.361E-01
DAV:   9    -0.256148342099E+03    0.23903E-02   -0.44117E-03  4830   0.579E-01    0.165E-01
DAV:  10    -0.256148783495E+03   -0.44140E-03   -0.72867E-03  5220   0.441E-01    0.165E-01
DAV:  11    -0.256148748859E+03    0.34637E-04   -0.10551E-03  4410   0.203E-01    0.148E-01
DAV:  12    -0.256148688332E+03    0.60527E-04   -0.83466E-05  4530   0.451E-02    0.145E-01
DAV:  13    -0.256148445464E+03    0.24287E-03   -0.22675E-04  4500   0.858E-02    0.880E-02
DAV:  14    -0.256148351441E+03    0.94023E-04   -0.53631E-04  4905   0.122E-01    0.167E-02
DAV:  15    -0.256148370519E+03   -0.19078E-04   -0.10545E-04  4620   0.515E-02    0.108E-02
DAV:  16    -0.256148368397E+03    0.21219E-05   -0.17642E-05  2535   0.629E-02
   1 F= -.25614837E+03 E0= -.25614837E+03  d E =-.108638E-19

 k-point     2 :       0.5000    0.0000    0.0000
  band No.  band energies     occupation 
    301       1.0281      2.00000
    302       1.3769      2.00000
    303       2.5658      2.00000
    304       5.6896      0.00000
    305       5.8360      0.00000
    306       6.2659      0.00000

 k-point     1 :       0.0000    0.0000    0.0000
  band No.  band energies     occupation 
    301       1.3220      2.00000
    302       1.4413      2.00000
    303       1.5366      2.00000
    304       4.8285      0.00000
    305       5.5580      0.00000
    306       6.2545      0.00000
```

| eV | r²SCAN+rVV10 | HSE06 |
| --- | --- | --- |
| Slab (2×1×1): vacuum level | 4.296 | 4.287 |
| Slab: highest filled level | −1.699 | −2.157 |
| Slab: their difference | 5.995 | 6.444 |
| Crystal (2×2×1): highest filled level | 3.065 | 2.566 |
| Crystal: lowest empty level | 4.354 | 4.829 |
| Crystal: gap on that mesh | 1.289 | 2.263 |

HSE06 changes the ionisation energy by 6.444 − 5.995 = +0.449 eV, and the gap by +0.974 eV, to 2.26. The electron affinity therefore changes by −0.525 eV. These changes are applied to every face, which assumes that the thin slab's levels respond as the crystal's do. As a test, the thin slab's own gap goes from 1.140 to 2.063 eV, a change that differs from the crystal's by 0.051 eV. That is taken as the error of the shift, though it tests the gap and not the valence top alone.

## The alignment

| Face | Ionisation energy, r²SCAN+rVV10 (eV) | Electron affinity (eV) | Ionisation energy, shifted by HSE06 (eV) | Electron affinity (eV) |
| --- | --- | --- | --- | --- |
| (001) | 6.43 | 5.14 | 6.88 | 4.62 |

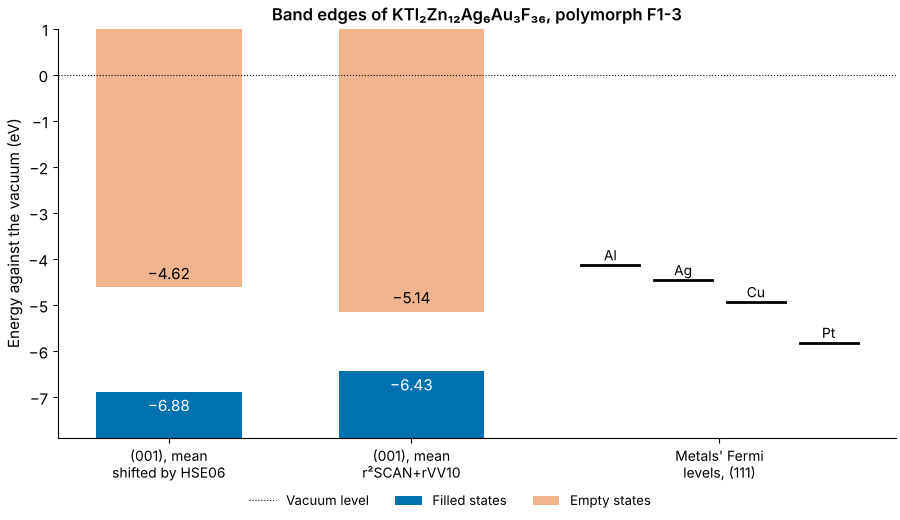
The band edges against the vacuum, face by face, beside the Fermi levels of metals as calculated in r²SCAN+rVV10. A mean is that of a slab's two unlike sides.

In r²SCAN+rVV10 the (001) slab has a filled level 0.32 eV above the valence top, with 99% of it on the outer 45% of the atoms.

By the Schottky–Mott rule a metal of work function Φ has a barrier of Φ less the affinity for electrons, and of the ionisation energy less Φ for holes. A negative barrier means that carriers spill in. Real interfaces have states of their own, which draw the barriers toward a common value. The metals' work functions come from (111) slabs, calculated in r²SCAN+rVV10 by the same method. For each, the Fermi level and the planar average were:

```
Al, 9 layers, 20×20×1 mesh

 E-fermi :   4.0038     XC(G=0):  -7.6679     alpha+bet : -9.9940

−14.64 8.146; −13.14 8.146; −11.64 8.032; −10.14 3.371; −8.64 −3.695; −7.14 −11.490; −5.64 3.044; −4.14 −6.661; −2.64 −9.401; −1.14 3.188; 0.36 −9.142; 1.86 −6.858; 3.36 3.047; 4.86 −11.383; 6.36 −4.547; 7.86 2.814; 9.36 −13.411; 10.86 7.278; 12.36 8.130; 13.86 8.147; 15.36 8.145
```

So Al has 8.146 − (4.004) = 4.14 eV.

```
Ag, 9 layers, 20×20×1 mesh

 E-fermi :   3.0705     XC(G=0):  -8.9833     alpha+bet : -6.3007

−15.12 7.538; −13.62 7.537; −12.12 7.489; −10.62 5.384; −9.12 −10.134; −7.62 −4.396; −6.12 2.654; −4.62 −13.264; −3.12 0.235; −1.62 −0.237; −0.12 −13.071; 1.38 2.918; 2.88 −5.026; 4.38 −9.917; 5.88 3.656; 7.38 −9.875; 8.88 −4.741; 10.38 3.585; 11.88 7.450; 13.38 7.536; 14.88 7.538
```

So Ag has 7.538 − (3.070) = 4.47 eV.

```
Cu, 10 layers, 22×22×1 mesh

 E-fermi :   1.7365     XC(G=0):  -9.4817     alpha+bet : -7.3724

−14.81 6.679; −13.31 6.674; −11.81 6.627; −10.31 4.255; −8.81 −5.879; −7.31 −8.695; −5.81 −1.137; −4.31 0.255; −2.81 −7.567; −1.31 −7.301; 0.19 0.661; 1.69 −1.623; 3.19 −9.003; 4.69 −5.147; 6.19 1.355; 7.69 −3.765; 9.19 −9.046; 10.69 5.743; 12.19 6.656; 13.69 6.675; 15.19 6.680
```

So Cu has 6.679 − (1.736) = 4.94 eV.

```
Pt, 9 layers, 20×20×1 mesh

 E-fermi :   4.3449     XC(G=0): -10.1580     alpha+bet : -9.2344

−14.69 10.172; −13.19 10.170; −11.69 10.127; −10.19 6.765; −8.69 −10.223; −7.19 −10.721; −5.69 3.965; −4.19 −12.144; −2.69 −10.215; −1.19 3.995; 0.31 −12.902; 1.81 −9.117; 3.31 3.831; 4.81 −13.684; 6.31 −8.427; 7.81 4.113; 9.31 −14.334; 10.81 9.616; 12.31 10.164; 13.81 10.171; 15.31 10.172
```

So Pt has 10.172 − (4.345) = 5.83 eV.

The barriers are those on (001), as the mean of its two sides, in the HSE06-shifted levels, whose ionisation energy is 6.88 eV and affinity 4.62 eV.

| Metal | Φ on (111) (eV) | Barrier for electrons (eV) | Barrier for holes (eV) |
| --- | --- | --- | --- |
| Al | 4.14 | −0.48 | 2.74 |
| Ag | 4.47 | −0.15 | 2.41 |
| Cu | 4.94 | 0.33 | 1.94 |
| Pt | 5.83 | 1.21 | 1.05 |

## Wall times

VASP, r²SCAN+rVV10: the crystal of 60 atoms on a 4×3×2 mesh took 27 minutes on a machine with 16 CPU cores. VASP, HSE06 and r²SCAN+rVV10 together: the crystal of 60 atoms on a 2×2×1 mesh took 66 minutes on a machine with 60 CPU cores. VASP, HSE06 and r²SCAN+rVV10 together: the thin slab of 60 atoms on a 2×1×1 mesh took 78 minutes on half of a machine with 60 CPU cores.

## Result

On (001), the lowest of the faces that give band edges in DFT, the ionisation energy is 6.88 ± 0.09 eV and the electron affinity 4.62 ± 0.09 eV in the HSE06-shifted levels, with a gap of 2.26 eV. These are the means of its two unlike sides. The error in eV is 0.035 for the inner cores' scatter, 0.051 for the field inside, 0.036 for the last step of the relaxation, 0.030 for the mesh and 0.051 for the hybrid's shift, which combine as √(0.035² + 0.051² + 0.036² + 0.030² + 0.051²) = 0.093, and leaves out the functional's own. In r²SCAN+rVV10 they are 6.43 and 5.14 eV, which shows how much the functional matters.

By the Schottky–Mott rule, which ignores the interface's own states, the barrier for electrons from Al is none, and that for holes from Pt is 1.05 eV. Water's redox levels weren't simulated, so nothing is claimed about splitting it.

## Limits

The faces are clean and in vacuum. Water, adsorbates or another termination add dipoles, which would move these levels. Spin–orbit coupling is left out, and would move an edge that lies on a heavy element. The (001) slab's highest filled level is 81% Au d, so spin–orbit coupling could move that edge, and the gap and barriers that rest on it. The (001) slab's lowest empty level is 30% Au d, so spin–orbit coupling could move that edge, and the gap and barriers that rest on it.
